# Infrared spectrum and reflectivity: BaSrHgPbO4, polymorph F1

The nominal charges in BaSrHgPbO4 are Ba +2, Sr +2, Hg +2, Pb +2 and O -2.

The state of this polymorph that was run is F1-1.

## The lines

A vibration absorbs infrared light if it moves charge. Its dipole p is the sum over the atoms of the Born charge times the mass-weighted eigenvector over the root of the mass. The modes are from r²SCAN+rVV10 and the Born charges from r²SCAN, both in our DFT code. A line's strength, averaged over directions, is 974.88 |p|² in km/mol of cells, with p in e/√amu. For the strongest, at 237 cm⁻¹ (A″), that is 974.88 × 1.47871 = 1441.6 km/mol, and the cell holds one formula unit.

| cm⁻¹ | µm | Symmetry | Strength (km/mol per formula unit) | Share of all (%) | Share along x, y, z (%) | Kinetic energy and motion |
| --- | --- | --- | --- | --- | --- | --- |
| 44.3 | 225.8 | A′ (⊥ b) | 2.47 | 0.1 | 8 0 92 | Hg 42%, Pb 28%, Ba 16% |
| 53.4 | 187.3 | A″ (∥ b) | 2.07 | 0.0 | 0 100 0 | Hg 45%, Pb 39% |
| 65.6 | 152.3 | A′ (⊥ b) | 5.41 | 0.1 | 13 0 87 | Pb 53%, Ba 21%, Hg 19% |
| 87.1 | 114.8 | A″ (∥ b) | 2.68 | 0.1 | 0 100 0 | Ba 66%, Pb 27% |
| 87.6 | 114.2 | A′ (⊥ b) | 10.0 | 0.2 | 50 0 50 | Hg 43%, Ba 27%, Sr 21% |
| 99.3 | 100.7 | A″ (∥ b) | 0.893 | 0.0 | 0 100 0 | Sr 73%, Hg 18% |
| 123.0 | 81.3 | A′ (⊥ b) | 22.1 | 0.5 | 5 0 95 | Ba 52%, Pb 26% |
| 152.8 | 65.4 | A′ (⊥ b) | 112 | 2.4 | 1 0 99 | Sr 60%, Hg 20% |
| 174.1 | 57.5 | A′ (⊥ b) | 24.6 | 0.5 | 22 0 78 | Sr 56%, Ba 29% |
| 222.4 | 45.0 | A″ (∥ b) | 83.9 | 1.8 | 0 100 0 | O 98% |
| 233.8 | 42.8 | A′ (⊥ b) | 95.1 | 2.0 | 96 0 4 | O 90% |
| 237.4 | 42.1 | A″ (∥ b) | 1442 | 30.9 | 0 100 0 | O 92% |
| 259.4 | 38.6 | A′ (⊥ b) | 680 | 14.6 | 90 0 10 | O 89% |
| 265.7 | 37.6 | A′ (⊥ b) | 129 | 2.8 | 38 0 62 | O 94% |
| 279.0 | 35.8 | A″ (∥ b) | 45.8 | 1.0 | 0 100 0 | O 92% |
| 282.9 | 35.3 | A″ (∥ b) | 3.09 | 0.1 | 0 100 0 | O 97% |
| 332.3 | 30.1 | A′ (⊥ b) | 261 | 5.6 | 100 0 0 | O 94% |
| 371.3 | 26.9 | A′ (⊥ b) | 303 | 6.5 | 1 0 99 | O 97% |
| 513.3 | 19.5 | A′ (⊥ b) | 834 | 17.9 | 2 0 98 | O 95% |
| 564.9 | 17.7 | A′ (⊥ b) | 215 | 4.6 | 3 0 97 | O 95%; stretches Hg–O |
| 606.7 | 16.5 | A′ (⊥ b) | 385 | 8.3 | 5 0 95 | O 93%; stretches Hg–O |

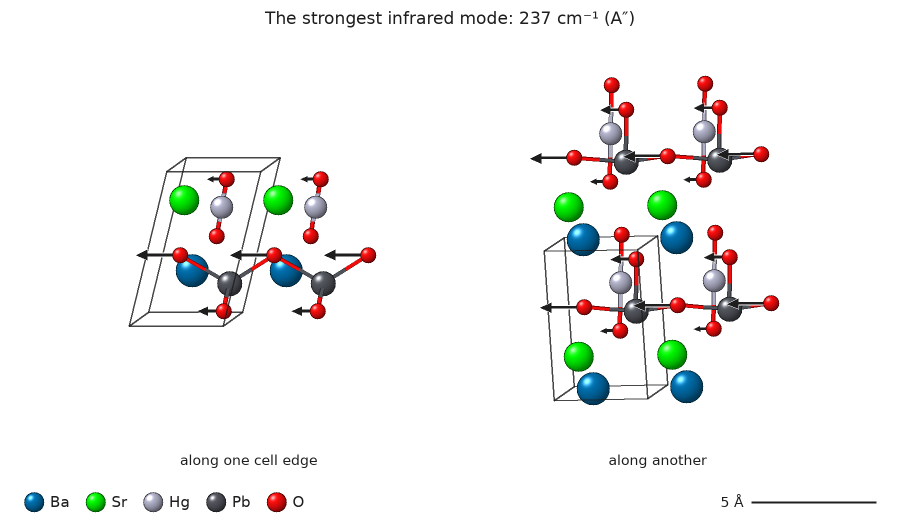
The strongest infrared mode of polymorph F1 of BaSrHgPbO4, at 237 cm⁻¹ (A″). Its kinetic energy and motion: O 92%. The arrows give the atoms' displacements, much enlarged and seen along two edges of the cell. Those under 15% of the largest are left out.

## The spectrum

A line's oscillator tensor is S(αβ) = 4π(e²/4πε₀) p(α) p(β)/V, with e²/4πε₀ = 14.400 eV Å and V = 153.63 Å³, times 521.47² to put it in cm⁻². With ε∞, from the permittivity's run, in the last row:

| cm⁻¹ | S xx | yy | zz | yz | xz | xy |
| --- | --- | --- | --- | --- | --- | --- |
| 44.3 | 65 | 0 | 745 | 0 | 221 | 0 |
| 53.4 | 0 | 679 | 0 | 0 | 0 | 0 |
| 65.6 | 225 | 0 | 1551 | 0 | -591 | 0 |
| 87.1 | 0 | 879 | 0 | 0 | 0 | 0 |
| 87.6 | 1633 | 0 | 1659 | 0 | 1646 | 0 |
| 99.3 | 0 | 293 | 0 | 0 | 0 | 0 |
| 123.0 | 393 | 0 | 6872 | 0 | -1643 | 0 |
| 152.8 | 418 | 0 | 36542 | 0 | 3906 | 0 |
| 174.1 | 1768 | 0 | 6312 | 0 | -3340 | 0 |
| 222.4 | 0 | 27556 | 0 | 0 | 0 | 0 |
| 233.8 | 29976 | 0 | 1283 | 0 | 6201 | 0 |
| 237.4 | 0 | 473603 | 0 | 0 | 0 | 0 |
| 259.4 | 201034 | 0 | 22522 | 0 | -67288 | 0 |
| 265.7 | 15941 | 0 | 26291 | 0 | 20472 | 0 |
| 279.0 | 0 | 15046 | 0 | 0 | 0 | 0 |
| 282.9 | 0 | 1016 | 0 | 0 | 0 | 0 |
| 332.3 | 85597 | 0 | 2 | 0 | 363 | 0 |
| 371.3 | 1044 | 0 | 98341 | 0 | 10132 | 0 |
| 513.3 | 4968 | 0 | 268939 | 0 | 36554 | 0 |
| 564.9 | 2463 | 0 | 68290 | 0 | 12969 | 0 |
| 606.7 | 6152 | 0 | 120223 | 0 | 27196 | 0 |
| ε∞ | 4.124 | 4.542 | 4.728 | 0.000 | 0.068 | 0.000 |

Each line is a damped oscillator, which adds S/(ω₀² − ω² − iγω) to ε∞. A harmonic calculation gives no γ, so for drawing and tabulating the curves it is set to 3 cm⁻¹ plus 2% of ω₀, which is a setting and not a result. The peaks' heights rest on that, and their areas don't. With the complex index N = √ε, the reflectivity at normal incidence is |(N − 1)/(N + 1)|² and the absorption coefficient is 4πω Im N, with ω in cm⁻¹. Where a line is strong enough for its longitudinal frequency to lie well above it compared with the damping, the real part of the permittivity along its polarisation is negative over much of the range between the two, so light of that polarisation is strongly reflected there (a reststrahlen band), with a peak reflectivity that depends on the assumed damping. The permittivity has off-diagonal entries, which mix the polarisations, so these curves from its diagonal are approximate.

| cm⁻¹ | ε xx (real, imaginary) | ε yy (real, imaginary) | ε zz (real, imaginary) | Reflectivity along x, y, z (%) | Mean absorption (cm⁻¹) |
| --- | --- | --- | --- | --- | --- |
| 8 | 9.12, 0.01 | 14.11, 0.01 | 10.95, 0.02 | 25.2 33.6 28.7 | 0.185 |
| 16 | 9.15, 0.01 | 14.16, 0.03 | 11.04, 0.04 | 25.3 33.7 28.9 | 0.791 |
| 24 | 9.19, 0.02 | 14.26, 0.05 | 11.22, 0.07 | 25.4 33.8 29.2 | 2.07 |
| 32 | 9.27, 0.04 | 14.41, 0.07 | 11.60, 0.16 | 25.6 34.0 29.8 | 5.17 |
| 40 | 9.43, 0.10 | 14.69, 0.13 | 12.76, 0.83 | 25.9 34.4 31.7 | 25.1 |
| 48 | 9.25, 0.13 | 15.40, 0.47 | 9.68, 1.06 | 25.5 35.3 26.5 | 50.5 |
| 56 | 9.53, 0.10 | 13.03, 1.25 | 11.43, 0.46 | 26.1 32.2 29.6 | 60.4 |
| 64 | 9.94, 0.59 | 14.20, 0.23 | 13.42, 3.67 | 26.9 33.7 33.7 | 167 |
| 72 | 9.60, 0.22 | 14.77, 0.20 | 9.65, 0.77 | 26.2 34.5 26.4 | 55.9 |
| 80 | 10.38, 0.43 | 15.45, 0.37 | 11.40, 0.62 | 27.7 35.3 29.5 | 68.8 |
| 88 | 8.67, 3.85 | 14.47, 2.03 | 10.18, 4.07 | 27.0 34.4 29.6 | 564 |
| 96 | 8.56, 0.37 | 15.19, 0.53 | 10.58, 0.56 | 24.1 35.0 28.1 | 87.8 |
| 104 | 9.21, 0.18 | 15.30, 0.38 | 11.96, 0.49 | 25.4 35.1 30.4 | 64.8 |
| 112 | 9.63, 0.17 | 15.98, 0.28 | 13.70, 0.91 | 26.3 36.0 33.1 | 86.7 |
| 120 | 10.08, 0.41 | 16.61, 0.30 | 17.31, 5.18 | 27.2 36.7 38.8 | 360 |
| 128 | 9.85, 0.28 | 17.28, 0.34 | 9.26, 2.96 | 26.7 37.5 27.0 | 303 |
| 136 | 10.31, 0.20 | 18.04, 0.39 | 13.83, 1.77 | 27.6 38.3 33.4 | 179 |
| 144 | 10.77, 0.24 | 18.93, 0.46 | 20.08, 4.50 | 28.4 39.2 41.1 | 355 |
| 152 | 11.17, 0.66 | 19.98, 0.56 | 17.97, 37.38 | 29.2 40.3 59.1 | 2285 |
| 160 | 11.45, 0.38 | 21.27, 0.69 | -4.77, 6.29 | 29.6 41.4 56.1 | 1774 |
| 168 | 12.33, 0.64 | 22.86, 0.87 | 3.11, 2.87 | 31.0 42.8 15.4 | 654 |
| 176 | 11.61, 1.49 | 24.89, 1.12 | 1.02, 4.86 | 30.1 44.4 26.6 | 1279 |
| 184 | 12.59, 0.57 | 27.54, 1.50 | 3.35, 1.02 | 31.4 46.3 9.8 | 384 |
| 192 | 13.71, 0.59 | 31.17, 2.10 | 5.03, 0.54 | 33.1 48.5 14.8 | 313 |
| 200 | 15.00, 0.74 | 36.42, 3.18 | 6.10, 0.41 | 34.8 51.3 18.0 | 370 |
| 208 | 16.72, 1.04 | 44.73, 5.45 | 6.95, 0.37 | 36.9 54.9 20.3 | 526 |
| 216 | 19.27, 1.68 | 59.73, 12.40 | 7.74, 0.39 | 39.7 59.9 22.2 | 958 |
| 224 | 23.67, 3.61 | 70.08, 33.95 | 8.61, 0.51 | 43.8 64.2 24.2 | 2280 |
| 232 | 27.59, 16.06 | 123.84, 89.91 | 9.56, 1.14 | 50.2 73.5 26.4 | 5322 |
| 240 | 19.50, 8.88 | -115.16, 177.89 | 10.27, 1.08 | 42.5 87.7 27.7 | 14013 |
| 248 | 34.38, 12.47 | -77.67, 30.75 | 12.67, 2.02 | 51.9 92.2 31.9 | 10707 |
| 256 | 53.19, 58.22 | -45.28, 11.10 | 16.46, 8.34 | 66.2 93.3 39.9 | 12181 |
| 264 | -39.47, 48.12 | -29.75, 5.96 | 5.99, 15.09 | 80.7 93.3 44.2 | 16450 |
| 272 | -25.36, 11.49 | -20.11, 5.05 | -1.12, 4.72 | 85.7 90.2 36.4 | 12993 |
| 280 | -13.70, 4.48 | -18.93, 8.39 | 2.49, 1.48 | 85.6 84.0 8.5 | 10146 |
| 288 | -7.64, 2.53 | -16.59, 2.86 | 4.33, 0.78 | 81.8 92.4 12.7 | 8534 |
| 296 | -3.74, 1.82 | -12.84, 1.56 | 5.47, 0.54 | 69.8 93.9 16.2 | 7057 |
| 304 | -0.65, 1.68 | -10.28, 1.08 | 6.32, 0.45 | 29.8 94.2 18.6 | 5613 |
| 312 | 2.44, 2.10 | -8.39, 0.82 | 7.05, 0.42 | 11.3 94.2 20.6 | 4708 |
| 320 | 6.64, 4.08 | -6.91, 0.65 | 7.76, 0.45 | 24.2 94.0 22.3 | 4653 |
| 328 | 11.66, 15.41 | -5.71, 0.53 | 8.53, 0.53 | 44.2 93.6 24.1 | 6102 |
| 336 | -13.84, 16.98 | -4.73, 0.44 | 9.45, 0.70 | 70.2 93.2 26.0 | 9173 |
| 344 | -9.72, 4.12 | -3.90, 0.37 | 10.71, 1.04 | 79.9 92.6 28.4 | 7666 |
| 352 | -6.02, 1.74 | -3.19, 0.32 | 12.65, 1.88 | 82.4 91.9 31.8 | 6679 |
| 360 | -3.95, 1.01 | -2.58, 0.28 | 16.14, 4.62 | 81.9 90.9 37.3 | 6306 |
| 368 | -2.63, 0.83 | -2.05, 0.24 | 18.09, 18.40 | 76.3 89.6 48.2 | 7770 |
| 376 | -1.97, 0.60 | -1.59, 0.21 | -5.77, 14.07 | 75.6 87.8 57.7 | 9326 |
| 384 | -1.24, 0.39 | -1.18, 0.19 | -1.81, 3.81 | 74.0 85.3 40.8 | 6356 |
| 392 | -0.67, 0.29 | -0.81, 0.17 | 1.31, 1.68 | 66.1 81.5 8.8 | 3909 |
| 400 | -0.20, 0.24 | -0.48, 0.15 | 3.10, 1.00 | 47.6 74.9 8.8 | 2500 |
| 408 | 0.18, 0.20 | -0.18, 0.14 | 4.29, 0.71 | 14.7 60.7 12.5 | 1433 |
| 416 | 0.50, 0.17 | 0.08, 0.12 | 5.19, 0.58 | 3.2 25.5 15.4 | 745 |
| 424 | 0.78, 0.15 | 0.33, 0.11 | 5.94, 0.52 | 0.6 7.4 17.6 | 511 |
| 432 | 1.03, 0.13 | 0.55, 0.10 | 6.63, 0.51 | 0.1 2.3 19.5 | 421 |
| 440 | 1.24, 0.12 | 0.75, 0.09 | 7.31, 0.53 | 0.4 0.6 21.2 | 378 |
| 448 | 1.44, 0.11 | 0.94, 0.09 | 8.03, 0.59 | 0.9 0.1 23.0 | 364 |
| 456 | 1.62, 0.10 | 1.11, 0.08 | 8.83, 0.70 | 1.5 0.1 24.7 | 371 |
| 464 | 1.78, 0.09 | 1.27, 0.07 | 9.77, 0.87 | 2.1 0.4 26.7 | 403 |
| 472 | 1.94, 0.09 | 1.42, 0.07 | 10.97, 1.16 | 2.7 0.8 28.9 | 469 |
| 480 | 2.09, 0.10 | 1.56, 0.06 | 12.57, 1.68 | 3.4 1.2 31.6 | 594 |
| 488 | 2.25, 0.11 | 1.68, 0.06 | 14.93, 2.73 | 4.0 1.7 35.2 | 841 |
| 496 | 2.42, 0.15 | 1.80, 0.06 | 18.68, 5.28 | 4.8 2.1 40.1 | 1402 |
| 504 | 2.63, 0.30 | 1.91, 0.05 | 24.41, 13.60 | 5.8 2.6 47.8 | 3043 |
| 512 | 2.51, 0.76 | 2.02, 0.05 | 13.32, 38.37 | 6.1 3.0 60.1 | 8467 |
| 520 | 2.11, 0.41 | 2.11, 0.05 | -13.38, 19.81 | 3.8 3.4 68.9 | 9748 |
| 528 | 2.29, 0.18 | 2.21, 0.04 | -7.98, 7.12 | 4.2 3.8 66.8 | 6922 |
| 536 | 2.46, 0.12 | 2.29, 0.04 | -3.23, 3.77 | 4.9 4.2 52.4 | 4660 |
| 544 | 2.60, 0.11 | 2.37, 0.04 | 0.08, 2.86 | 5.5 4.5 22.8 | 2791 |
| 552 | 2.74, 0.14 | 2.45, 0.04 | 2.92, 3.39 | 6.1 4.9 17.5 | 2160 |
| 560 | 2.84, 0.27 | 2.52, 0.03 | 4.67, 6.90 | 6.6 5.2 29.3 | 3386 |
| 568 | 2.68, 0.32 | 2.59, 0.03 | -1.15, 8.18 | 6.0 5.5 42.1 | 5415 |
| 576 | 2.74, 0.16 | 2.66, 0.03 | -0.70, 3.68 | 6.1 5.7 31.5 | 3736 |
| 584 | 2.88, 0.14 | 2.72, 0.03 | 1.76, 2.71 | 6.7 6.0 14.5 | 2221 |
| 592 | 3.03, 0.19 | 2.78, 0.03 | 4.25, 3.60 | 7.3 6.2 19.4 | 2171 |
| 600 | 3.15, 0.42 | 2.83, 0.03 | 6.16, 7.97 | 8.0 6.5 32.0 | 3829 |
| 608 | 2.76, 0.68 | 2.88, 0.02 | -2.03, 13.12 | 6.9 6.7 50.1 | 7584 |
| 616 | 2.60, 0.29 | 2.93, 0.02 | -5.73, 5.52 | 5.6 6.9 61.9 | 7003 |
| 624 | 2.72, 0.13 | 2.98, 0.02 | -3.77, 2.37 | 6.0 7.1 64.7 | 5420 |
| 632 | 2.83, 0.08 | 3.03, 0.02 | -2.26, 1.30 | 6.5 7.3 62.5 | 4209 |
| 640 | 2.90, 0.05 | 3.07, 0.02 | -1.25, 0.84 | 6.8 7.5 55.7 | 3201 |
| 648 | 2.96, 0.04 | 3.11, 0.02 | -0.52, 0.59 | 7.0 7.6 42.1 | 2249 |
| 656 | 3.02, 0.03 | 3.15, 0.02 | 0.02, 0.45 | 7.2 7.8 19.8 | 1310 |
| 664 | 3.06, 0.03 | 3.19, 0.02 | 0.45, 0.35 | 7.4 8.0 4.7 | 723 |
| 672 | 3.10, 0.03 | 3.23, 0.02 | 0.80, 0.29 | 7.6 8.1 0.9 | 480 |
| 680 | 3.14, 0.02 | 3.26, 0.02 | 1.09, 0.24 | 7.7 8.3 0.4 | 357 |
| 688 | 3.17, 0.02 | 3.30, 0.02 | 1.34, 0.20 | 7.9 8.4 0.7 | 283 |
| 696 | 3.20, 0.02 | 3.33, 0.02 | 1.56, 0.18 | 8.0 8.5 1.3 | 234 |
| 704 | 3.23, 0.02 | 3.36, 0.01 | 1.74, 0.15 | 8.1 8.6 2.0 | 199 |
| 712 | 3.26, 0.02 | 3.39, 0.01 | 1.91, 0.14 | 8.2 8.8 2.6 | 173 |
| 720 | 3.28, 0.02 | 3.42, 0.01 | 2.06, 0.12 | 8.3 8.9 3.2 | 152 |
| 728 | 3.31, 0.01 | 3.45, 0.01 | 2.19, 0.11 | 8.4 9.0 3.8 | 136 |
| 736 | 3.33, 0.01 | 3.47, 0.01 | 2.31, 0.10 | 8.5 9.1 4.3 | 122 |
| 744 | 3.35, 0.01 | 3.50, 0.01 | 2.42, 0.09 | 8.6 9.2 4.8 | 111 |
| 752 | 3.37, 0.01 | 3.52, 0.01 | 2.53, 0.08 | 8.7 9.3 5.2 | 102 |
| 760 | 3.39, 0.01 | 3.55, 0.01 | 2.62, 0.08 | 8.8 9.4 5.6 | 94.0 |

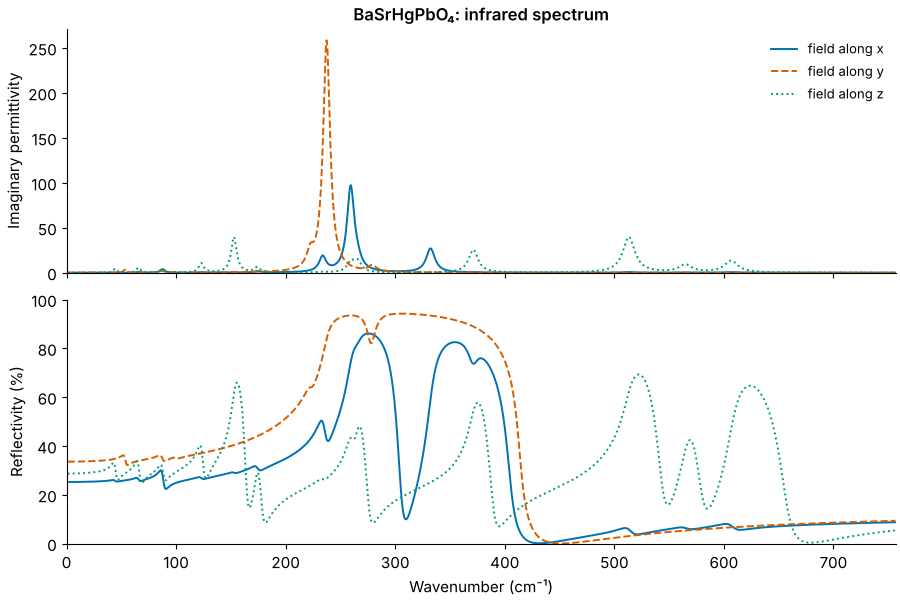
The imaginary permittivity (top) and the reflectivity at normal incidence (bottom) of polymorph F1 of BaSrHgPbO4, for light polarised along each Cartesian axis. Each line has an assumed width of 3 cm⁻¹ plus 2% of its frequency.

Without damping, the widest bands of negative permittivity are 266–305 cm⁻¹ along x; 279–413 cm⁻¹ along y; 607–656 cm⁻¹ along z. Any break, even a weak mode's narrow one, ends a band here, so with a little damping a band can be much wider, and another can be the widest.

## Error bars

The whole strength is 4658 ± 80 km/mol per formula unit. Worked out again, it changes by 79.6 with the Born charges raised by the program's estimate of their error. With the field's response in HSE06 instead it is 4658 km/mol per formula unit, which the error bar leaves out.

The error bars are numerical, and rounded up. They leave out the functional's own error, which is usually the larger, and all effects of temperature.

## Limits

Widths are assumed. Overtones, combinations, free carriers and the shifts that a powder's grains cause are left out.
